# Biaxial stretch: Zr5Po4F12, polymorph S2

The nominal charges in Zr5Po4F12 are Zr +4, Po -2 and F -1.

## Biaxial stretch of Zr5Po4F12, polymorph S2

The elastic constants hold for small strains. These calculations go further, to see what it would cost to hold the crystal to a larger substrate. They also follow its gap.

### The set-up

The settings and the unstrained structure are those of the elastic constants: VASP with plane waves up to 600 eV and r²SCAN+rVV10, in a cell of 42 atoms with a 3×3×2 k-mesh. There is no spin polarisation or spin–orbit coupling. Normal stresses first have the finite basis's offset taken off, which the strained cells put at 0.441 GPa, with tension positive, times the unstrained volume over the cell's own. The unstrained cell keeps a stress of -0.001 0.002 0.002 -0.001 -0.002 0.000 GPa, with tension positive and in the order xx, yy, zz, yz, xz, xy. All pressures, stresses and energies here are counted from the unstrained cell's. A gap is the least over the k-mesh and the two k-points at which an earlier k-mesh had its band edges, so an edge that moved elsewhere, or to another k-point that was equivalent before the strain, would be missed. The k-points are in the calculated cell's reciprocal vectors. A relaxation starts from a guess in the open learned potential PET-MAD, as far as that stays near the start, and DFT takes it to forces under 10 meV/Å, or 20 after eight points. One that doesn't get there may end by repeating its best geometry. For each point the listings have VASP's last cycle, its energy in eV and its stress, and then the largest force. The stress is in kbar, in the order xx, yy, zz, xy, yz, zx, and is positive in compression, so a tenth of the mean of the first three is a pressure in GPa. The unstrained cell's last point was:

```
DAV:  14    -0.908640868966E+03   -0.14552E-08   -0.12110E-08  2720   0.845E-04
   1 F= -.90864087E+03 E0= -.90864087E+03  d E =-.165128E-25
  in kB      -4.39727    -4.42096    -4.42292    -0.00082     0.00512     0.01928
```

The levels, in eV, are:

```
on the mesh  k = 0.0000 0.0000 0.5000  highest filled 3.8177  lowest empty 4.3617
at an edge   k = 0.0000 0.0000 0.5000  highest filled 3.8177  lowest empty 4.3618
```

The gap is 4.3617 − 3.8177 = 0.5440 eV.

### As a strained film

The (0 0 1) planes are the lattice's most widely spaced, with the normal (0.00, 0.00, 1.00), and are the one orientation tried for a film. That plane is stretched equally in all directions, as a substrate would hold it, with a positive misfit for a stretch, while the atoms, the thickness and the tilt of the cell's third axis relax. The cell is bulk crystal, with no surface or interface.

At a misfit of +2.0% the points were:

```
point 1
DAV:  13    -0.908275736538E+03   -0.59499E-06   -0.11728E-06  3720   0.846E-03
   1 F= -.90827574E+03 E0= -.90827574E+03  d E =-.189185E-33
  in kB     -36.40003   -18.45004    -2.84090     0.12164     0.39721     0.08544
  largest force 877.4 meV/Å
point 2
DAV:  12    -0.908324049220E+03   -0.27854E-06   -0.56683E-06  4160   0.201E-02
   1 F= -.90832405E+03 E0= -.90832405E+03  d E =-.501492E-13
  in kB     -38.48133   -19.21997    -2.93963    -0.47162    -0.42726    -0.33413
  largest force 388.8 meV/Å
point 3
DAV:  11    -0.908274133945E+03    0.91931E-06   -0.13194E-05  5016   0.226E-02
   1 F= -.90827413E+03 E0= -.90827413E+03  d E =-.357127E-13
  in kB     -39.58363   -19.99335    -5.98472     0.17165     1.02205     1.08098
  largest force 433.4 meV/Å
point 4
DAV:  12    -0.908368813014E+03   -0.10261E-06   -0.32263E-06  3944   0.195E-02
   1 F= -.90836881E+03 E0= -.90836881E+03  d E =-.196931E-19
  in kB     -38.39936   -19.39699    -4.01625    -0.19638    -0.28629    -0.23150
  largest force 127.1 meV/Å
point 5
DAV:  10    -0.908375335955E+03    0.12275E-05   -0.31670E-06  3904   0.132E-02
   1 F= -.90837534E+03 E0= -.90837534E+03  d E =-.217070E-20
  in kB     -38.44896   -19.35348    -4.26823    -0.04048     0.14217     0.18010
  largest force 34.2 meV/Å
point 6
DAV:   8    -0.908375717647E+03   -0.46153E-06   -0.18749E-05  6288   0.265E-02
   1 F= -.90837572E+03 E0= -.90837572E+03  d E =-.675660E-22
  in kB     -38.64081   -19.38759    -4.27227    -0.14273     0.03102    -0.11771
  largest force 23.7 meV/Å
point 7
DAV:   9    -0.908376183466E+03   -0.83605E-06   -0.19568E-06  3848   0.987E-03
   1 F= -.90837618E+03 E0= -.90837618E+03  d E =-.233787E-24
  in kB     -38.61484   -19.41096    -4.33692     0.04034    -0.07578     0.01240
  largest force 17.2 meV/Å
point 8
DAV:   7    -0.908376371428E+03    0.71702E-06   -0.10024E-05  5040   0.201E-02
   1 F= -.90837637E+03 E0= -.90837637E+03  d E =-.193692E-25
  in kB     -38.56700   -19.38714    -4.30427    -0.06449    -0.01521     0.03036
  largest force 15.5 meV/Å
point 9
DAV:   7    -0.908376400192E+03   -0.19282E-05   -0.37925E-06  4240   0.140E-02
   1 F= -.90837640E+03 E0= -.90837640E+03  d E =-.312854E-27
  in kB     -38.54293   -19.39022    -4.25968    -0.03774    -0.01751     0.00071
  largest force 10.9 meV/Å
```

The last point's cell, positions and forces are:

```
  volume of cell :      856.56
      direct lattice vectors                 reciprocal lattice vectors
     7.868993008 -0.002265858 -0.000424647     0.127101100  0.063150488  0.034330793
    -3.930275217  7.904887218  0.010043967     0.000038159  0.126482058  0.032215658
    -1.976756087 -3.506172162 13.767941568     0.000003892 -0.000090323  0.072610056

 POSITION                                       TOTAL-FORCE (eV/Angst)
 -----------------------------------------------------------------------------------
      2.54382      1.52124      1.78516        -0.000746      0.000188     -0.000131
      0.48895      2.31126      7.80851         0.000691     -0.000584     -0.000344
      2.61340      2.90624      9.05440        -0.000123     -0.003018     -0.002466
      2.35198      1.80153      5.75446        -0.000156      0.000263      0.000052
      2.76233      4.69504      5.60675         0.000980     -0.001338     -0.000987
      0.49010      1.14151      3.76662         0.000105      0.000656     -0.000180
      2.57610     -0.58601      4.81230         0.001142      0.000022      0.000383
      0.49046      0.19585      0.60992        -0.000590      0.000670     -0.000379
      0.49072      3.60553      5.90625         0.001306      0.000300      0.000708
      2.18007      3.32152      3.58146        -0.000452     -0.000482     -0.000738
      4.41968      0.20343      3.19971        -0.000736      0.000618     -0.000678
     -1.78167      4.69059      5.60700        -0.000371      0.000375      0.000441
      6.31670      1.52580      1.77538         0.000751      0.001465     -0.001010
      0.49114      5.57869      4.26887        -0.000549      0.000200     -0.000198
     -1.63313      2.90434      9.05838         0.001451      0.000476     -0.000549
     -1.37058      1.80360      5.74230         0.000937      0.000890      0.000263
     -1.81390      7.24711      2.56454        -0.000827      0.000867      0.000827
      4.42578      2.26346      4.18638        -0.000501      0.000830      0.000230
      6.27449     -0.58772      4.79609         0.000132      0.001320      0.000222
      4.44138      0.26092      0.53820         0.000701      0.001365      0.000397
      4.42616      2.87163      6.96923         0.001396     -0.001571     -0.000118
     -1.19844      3.32476      3.57462        -0.000594      0.001552      0.000614
      2.78364      7.24080      2.54030        -0.000584      0.001445     -0.000481
     -3.44204      5.90165      4.16982         0.000515      0.000899      0.000806
      2.50095      4.59229     10.57009         0.006809     -0.002705     -0.008142
      2.47643      5.39286      3.63296        -0.001413      0.003745      0.000150
      2.61663      1.20530      3.76727        -0.001862      0.001033     -0.000768
      2.26201      3.37883      7.13837         0.001288     -0.001202      0.002953
     -1.45490      7.49772      0.43552         0.000028     -0.004091      0.004959
     -1.52438      4.58445     10.57281         0.001416     -0.003616     -0.008392
     -1.49333      5.39149      3.63800        -0.000718      0.002847      0.003571
      6.23241      1.20357      3.74781        -0.002110     -0.001121      0.002780
     -1.28115      3.37088      7.13706        -0.001101     -0.001172      0.001848
      2.46224      7.47704      0.38842         0.000468      0.002734      0.006003
      0.49780      5.01514      1.12441        -0.001518      0.001185     -0.000744
      0.49828      2.48945     11.59707        -0.001241      0.000601      0.000924
      0.48074     -1.65673     12.19500         0.000154     -0.002803     -0.001852
      0.48800      5.63053      8.36782        -0.001530     -0.000552     -0.000222
      4.42526      4.73125      1.19487        -0.001038      0.000248      0.001231
     -3.45792      2.49287     11.67303         0.000824     -0.000091      0.000560
      4.42551     -1.66573     12.13397        -0.000953     -0.001124     -0.002326
     -3.44201      5.68985      8.43969        -0.001379     -0.001322      0.000786
 -----------------------------------------------------------------------------------
    total drift:                                0.006512      0.002022      0.030787
```

The levels, in eV, are:

```
on the mesh  k = 0.0000 0.0000 0.5000  highest filled 3.3750  lowest empty 4.1197
at an edge   k = 0.0000 0.0000 0.5000  highest filled 3.3751  lowest empty 4.1199
```

The gap is 4.1197 − 3.3751 = 0.7446 eV.

The stress that the unstrained cell keeps does work on any strain, which would favour one sign. So the strain energy is the energy less V₀ σ₀:ε, where ε is the whole strain of the relaxed cell. Together, the points are:

| misfit (%) | energy (meV/atom) | strain energy (meV/atom) | from the elastic tensor (meV/atom) | mean tension in the plane (GPa) | strain along the normal (%) | space group | gap (eV) |
| --- | --- | --- | --- | --- | --- | --- | --- |
| 0.0 | 0.00 | 0.00 | 0.00 | 0.000 | 0.00 | P1 | 0.544 |
| 2.0 | 6.30 | 6.30 | 6.55 | 2.470 | -0.70 | P1 | 0.745 |

The elastic tensor gives this plane a biaxial modulus M of 132.9 GPa, an energy of M e² per volume, and a strain along the normal of -0.35 e. The strain energies depart from that as the response stops being linear.

A strain can split a band edge or change which band it is, so the gap's slope is given for each side that is shown, from the unstrained point and the nearest other. For each 1% by which the misfit rises it is +100 meV when stretched.

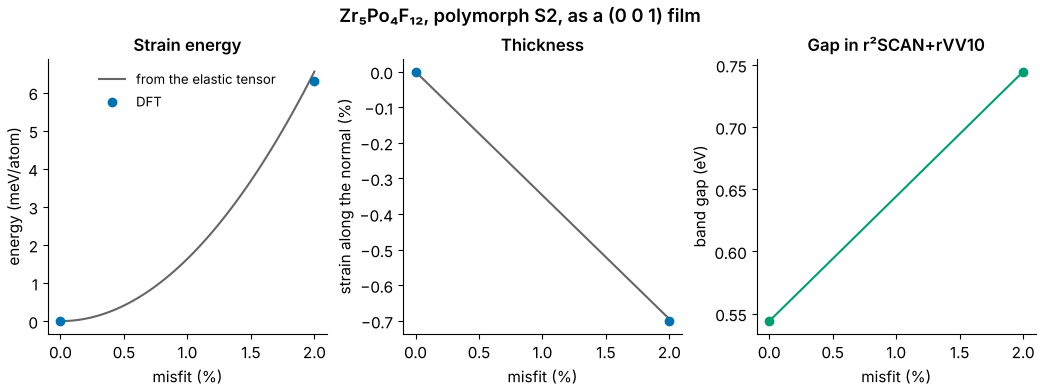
The strain energy of polymorph S2 when its (0 0 1) plane is stretched equally in all directions (left), and its strain along the normal (middle) and its gap in DFT (right). The grey lines are what the elastic tensor predicts.

### How far to trust it

These runs follow this polymorph alone, in its own cell and symmetry, so they would miss most transitions. These gaps are those of r²SCAN+rVV10, which are usually too small, so their changes mean more than their sizes.
